# The orderings of K3RbV8Ag3AuO24 on framework F1

The nominal charges in K3RbV8Ag3AuO24 are K +1, Rb +1, V +5, Ag +1, Au +1 and O -2. This lists ways in which its elements can be arranged on one framework, each relaxed, atoms and cell together. These energies come from a learned interatomic potential, not from DFT, and are for static structures at zero pressure.

Framework F1 was taken from state S1. In its cell of 40 atoms, K, Rb, Ag and Au share sites, which gives 1120 arrangements. With the shared sites taken as alike it has space group C2, and 2 symmetry operations map the cell on itself. Symmetry leaves 584 distinct ones, and all were relaxed. In 56 the atoms left the framework as they relaxed.

The mean cell, in Å and degrees: a 7.448, b 7.471, c 11.444, α 81.9, β 81.4, γ 87.8
Its other atoms, in fractional coordinates:
V 0.382 0.228 0.118
V 0.629 0.807 0.380
V 0.193 0.366 0.376
V 0.793 0.631 0.133
V 0.376 0.209 0.621
V 0.634 0.789 0.878
V 0.213 0.380 0.869
V 0.782 0.609 0.628
O 0.324 0.380 0.996
O 0.658 0.641 0.503
O 0.355 0.348 0.244
O 0.632 0.702 0.249
O 0.250 0.052 0.141
O 0.789 0.953 0.357
O 0.056 0.197 0.400
O 0.971 0.762 0.104
O 0.860 0.425 0.170
O 0.071 0.552 0.353
O 0.437 0.917 0.408
O 0.594 0.167 0.088
O 0.306 0.365 0.505
O 0.684 0.641 0.004
O 0.845 0.399 0.655
O 0.133 0.581 0.831
O 0.243 0.035 0.654
O 0.779 0.954 0.843
O 0.371 0.316 0.750
O 0.639 0.665 0.755
O 0.960 0.739 0.602
O 0.046 0.237 0.900
O 0.435 0.872 0.911
O 0.581 0.138 0.579
The shared sites:
1 0.297 0.702 0.110
2 0.307 0.716 0.629
3 0.710 0.289 0.874
4 0.692 0.314 0.371
5 0.910 0.100 0.133
6 0.903 0.078 0.614
7 0.110 0.905 0.876
8 0.161 0.842 0.367

Each line gives the elements on the shared sites in that order, the space group before relaxing if it isn't P1, the number of arrangements that symmetry makes the same as this one, the relaxed volume in Å³/atom, and the energy in meV per atom above the lowest state of K3RbV8Ag3AuO24 that the search found. These are the 100 lowest of the 584, in no order.

Ag Ag K K Rb K Ag Au, ×2, 15.64, +21.2
K Ag Ag K Rb K Ag Au, ×2, 15.73, +22.2
K K Rb K Ag Ag Ag Au, C2, ×1, 15.19, +1.6
K Rb K K Ag Ag Au Ag, ×2, 15.09, +14.7
K K Rb Au Ag Ag K Ag, C2, ×1, 15.71, +19.9
K K Au Rb Ag K Ag Ag, ×2, 15.49, +22.5
Rb K K K Ag Ag Ag Au, ×2, 15.22, +2.9
K Rb K K Ag Au Ag Ag, ×2, 15.07, +14.2
K Au K Rb K Ag Ag Ag, ×2, 15.26, +24.6
K Ag Ag Rb Ag K K Au, ×2, 15.40, +23.2
Ag K K Rb K Ag Ag Au, ×2, 15.29, +8.8
Rb K Ag Ag Au K Ag K, ×2, 15.33, +13.6, left the framework
K Rb Ag K Ag Ag K Au, ×2, 15.32, +21.4
Ag Ag Rb K K K Au Ag, C2, ×1, 15.52, +15.7, left the framework
K Au K K Ag Ag Ag Rb, ×2, 15.63, +19.9, left the framework
Ag K K Rb Ag Au Ag K, ×2, 15.42, +17.6
Ag K Rb K Ag K Au Ag, ×2, 15.37, +9.2, left the framework
Ag Ag K K Ag Rb K Au, ×2, 15.46, +20.0
K Rb Ag K Ag K Ag Au, ×2, 15.44, +16.6
K Rb K Ag Ag Ag K Au, ×2, 15.46, +24.5
K K K Rb Au Ag Ag Ag, ×2, 15.09, +14.7
Rb Ag K Au K Ag K Ag, ×2, 15.81, +24.1
Rb Ag K K K Ag Ag Au, ×2, 15.45, +11.4
Au K K Rb Ag Ag K Ag, ×2, 15.26, +24.1
K Ag Rb Au K Ag K Ag, ×2, 15.78, +23.9
Au K K K Ag Rb Ag Ag, ×2, 16.03, +23.5, left the framework
Ag Rb Au K Ag K Ag K, ×2, 15.80, +24.1
Rb K Ag K Ag K Ag Au, ×2, 15.39, +16.0
K K Rb Ag Ag Ag K Au, C2, ×1, 15.41, +22.0
Ag K Rb K Ag K Ag Au, ×2, 15.38, +10.6
Rb Ag K Ag K K Ag Au, ×2, 15.58, +20.5
K Au Rb K Ag K Ag Ag, ×2, 15.74, +23.2, left the framework
K Ag Rb Ag K K Ag Au, ×2, 15.54, +22.8
Rb K K Ag Au Ag Ag K, ×2, 15.29, +8.9, left the framework
K Ag K Rb Ag Ag K Au, ×2, 15.24, +9.5
Ag Ag Rb K Ag K Au K, ×2, 15.33, +13.7
Rb K Ag K Au Ag Ag K, ×2, 15.37, +9.2, left the framework
K Rb K Au Ag Ag K Ag, ×2, 15.69, +22.2
K K Rb K Ag Ag Au Ag, C2, ×1, 15.07, +14.2
Ag Ag Rb K K K Ag Au, C2, ×1, 15.53, +17.1
Rb K K K Ag Au Ag Ag, ×2, 15.08, +14.7
Rb Au K K Ag Ag K Ag, ×2, 15.28, +24.4
K Rb Au K Ag Ag Ag K, ×2, 15.70, +22.3
K Ag Rb Ag K Ag K Au, ×2, 15.56, +23.3
K Au Rb K Ag Ag K Ag, ×2, 15.22, +23.4
Rb Ag Ag K K K Ag Au, ×2, 15.65, +20.0
K K Rb K Ag Au Ag Ag, ×2, 15.09, +14.6
K K Ag Rb Ag Ag K Au, C2, ×1, 15.27, +18.6
Ag K K K Ag Rb Ag Au, ×2, 15.52, +15.8
Ag Ag K Rb K K Ag Au, C2, ×1, 15.52, +15.6
K Ag K Ag K Rb Ag Au, ×2, 15.61, +22.3
Rb K K Ag Au Ag K Ag, ×2, 15.37, +9.2, left the framework
K Ag Ag Rb K K Ag Au, ×2, 15.68, +18.6
Ag Rb K K K Ag Ag Au, ×2, 15.33, +10.4
K K Ag K Ag Rb Ag Au, ×2, 15.45, +17.3
Ag Ag Rb Ag K K Au K, C2, ×1, 15.55, +24.8, left the framework
Rb K Ag K Au K Ag Ag, ×2, 15.09, +24.8
K K K Rb Ag Ag Au Ag, C2, ×1, 15.08, +14.7
Ag K K K Rb Ag Ag Au, ×2, 15.36, +13.8
K K Rb Au K Ag Ag Ag, ×2, 15.50, +22.5
Rb K K Au K Ag Ag Ag, ×2, 15.52, +23.8
Ag Ag K K K Ag Rb Au, ×2, 15.38, +17.4
K Rb Au K Ag K Ag Ag, ×2, 15.49, +23.8
K Ag Rb K Ag K Ag Au, ×2, 15.28, +10.0
Au Rb K K Ag K Ag Ag, ×2, 15.90, +18.0
K Au Rb K Ag Ag Ag K, ×2, 15.82, +16.2, left the framework
Ag K Au Rb Ag K Ag K, ×2, 15.77, +23.9
Au Rb K Ag K Ag Ag K, ×2, 15.82, +24.5, left the framework
Rb Au K K Ag Ag Ag K, ×2, 15.84, +16.4, left the framework
Rb Au K Ag K Ag K Ag, ×2, 15.77, +23.9
Ag K K K Ag Ag Rb Au, ×2, 15.30, +16.6
Rb Ag K K Ag Ag K Au, ×2, 15.32, +12.9
K Ag Rb K Ag Ag K Au, ×2, 15.27, +11.3
Au K K Rb K Ag Ag Ag, ×2, 15.74, +23.0, left the framework
K K Ag Rb Ag K Ag Au, ×2, 15.39, +13.7
Ag Ag K Rb K Ag K Au, ×2, 15.34, +13.6
K Rb K Ag K Ag Ag Au, ×2, 15.33, +18.5
K K K Ag Ag Rb Ag Au, ×2, 15.42, +20.3
Au K Rb Ag Ag K K Ag, ×2, 15.80, +24.1
K Rb Ag Ag K Au K Ag, ×2, 15.33, +13.6, left the framework
Rb K Ag K Au Ag K Ag, ×2, 15.29, +8.9, left the framework
Ag K Ag Rb Ag K K Au, ×2, 15.51, +22.2
K Ag K Rb K Ag Ag Au, ×2, 15.37, +9.2
Ag Rb K Ag K Ag K Au, ×2, 15.44, +23.8
Au K Rb Ag K Ag Ag K, ×2, 15.89, +23.3, left the framework
K K Rb Ag K Ag Ag Au, ×2, 15.35, +18.1
Ag K Ag K Rb K Ag Au, ×2, 15.68, +21.0
Rb K K Ag K Ag Ag Au, ×2, 15.43, +20.2
K K Au Rb Ag Ag Ag K, C2, ×1, 15.71, +19.9
Rb Ag Ag K Ag K K Au, ×2, 15.46, +24.2
Au K K Rb Ag Ag Ag K, ×2, 15.77, +15.1, left the framework
Rb Au Ag K Ag K Ag K, ×2, 15.91, +24.6, left the framework
Ag Ag Rb K Ag K K Au, ×2, 15.36, +15.3
Ag Ag K Rb K K Au Ag, C2, ×1, 15.26, +18.3, left the framework
K Ag Rb K Ag K Au Ag, ×2, 15.29, +8.9, left the framework
Au K Rb K Ag K Ag Ag, ×2, 15.88, +17.5, left the framework
Rb K Au K Ag K Ag Ag, ×2, 15.45, +24.2
Ag Ag Ag Rb K K K Au, C2, ×1, 15.63, +24.7
K Rb K Au K Ag Ag Ag, ×2, 15.45, +24.2
K K K Rb Ag Ag Ag Au, C2, ×1, 15.18, 0.0

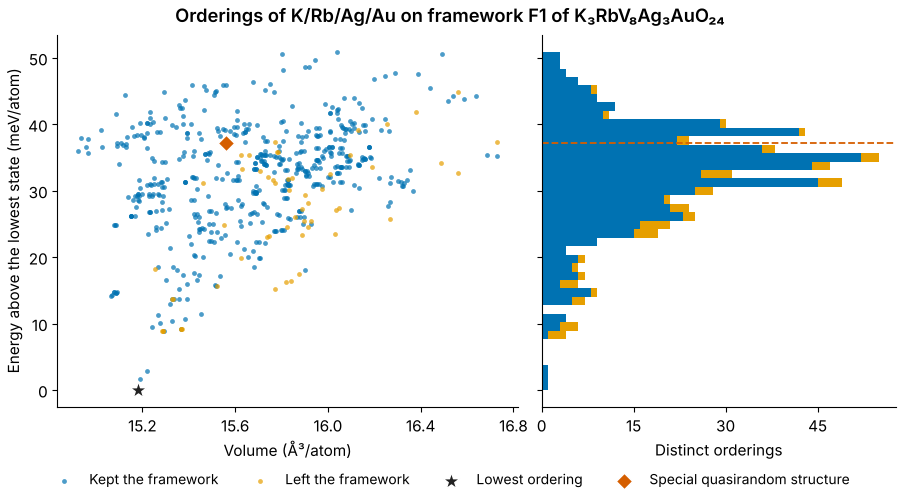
The 584 distinct orderings of K/Rb/Ag/Au in the 40-atom cell of framework F1 lie from 0.0 to +50.9 meV/atom once relaxed. The special quasirandom structure lies at +37.1. The mean over all arrangements is +32.0. In 56 the atoms left the framework.
